# The electronic properties of each polymorph of TbPrHf2F14

The nominal charges in TbPrHf2F14 are Tb +3, Pr +3, Hf +4 and F -1. A search with a learned interatomic potential found its low states, of which a few were chosen to stand for the rest. The states were relaxed in DFT (VASP 6.6.1, r²SCAN+rVV10, PAW, a cutoff of 600 eV, no spin-orbit coupling and no U), keeping their symmetry. They were picked by the potential's energies, as the lowest states of the close polymorphs and of some unlike ones, with samples of the orderings, so some low states are left out. The relaxations used a coarser k-mesh than the final energies and bands. The 4f electrons of Pr and Tb were held in the core. A structure is given by its space group, its conventional cell in Å and degrees, and one atom of each site, with its Wyckoff position and fractional coordinates. Wave vectors and meshes refer to the primitive cell that was calculated, which isn't always the one printed. An atom's neighbours are those within 1.2 times the distance of its nearest, with each distance scaled by the two atoms' covalent radii, and any within the sum of those radii.

The states, with their space group (at a looser tolerance than in the listed structures), their energy in meV per atom above the lowest in DFT and in the learned potential, their volume in Å³/atom, and their r²SCAN+rVV10 gap in eV:
S48 (an ordered state), P1: 0.0, +8.4, 12.79, 7.60
S61 (an ordered state), P-1: +0.3, +9.9, 12.22, 7.23
S42 (an ordered state), C2: +0.4, +7.4, 12.80, 7.60
S53 (an ordered state of polymorph S48), P1: +1.7, +9.0, 12.87, 7.57
S51 (an ordered state), P1: +3.7, +8.6, 12.73, 7.55
S18 (an ordering of polymorph F2), C2: +6.5, +6.1, 13.75, 7.70
S16 (one ordering of polymorph F2), P-1: +7.2, +5.9, 13.80, 7.68
S94 (an ordered state), P-1: +8.9, +12.1, 13.03, 7.22
S71 (an ordered state), P-1: +9.5, +10.9, 13.43, 7.56
F2-3 (an ordering of polymorph F2), Cc: +10.5, +8.5, 13.78, 7.72
F1-2 (one ordering of polymorph F1), P-1: +14.4, +0.4, 15.41, 7.87
F1-SQS (a special quasirandom structure of polymorph F1), P-1: +14.4, +0.4, 15.39, 7.87
S179 (an ordered state, assigned to no polymorph), P-1: +14.4, +14.7, 15.39, 7.87
F1-1 (one ordering of polymorph F1), P21: +15.1, 0.0, 15.40, 7.84
S113 (an ordered state), P2/c: +16.1, +12.8, 13.89, 7.52
S4 (one ordering of polymorph F1), Pc: +16.2, +1.5, 15.36, 7.89
S20 (an ordered state of polymorph S19), P21: +22.0, +6.3, 15.68, 7.67
S19 (an ordered state), P1: +22.6, +6.2, 15.71, 7.61
S52 (an ordered state), P1: +23.4, +8.9, 15.40, 7.38
S41 (one ordering of polymorph S19), P1: +23.6, +7.4, 15.62, 7.67
S55 (an ordered state), P1: +23.6, +9.2, 15.38, 7.41
S54 (an ordered state), C2: +25.1, +9.2, 15.61, 7.59
S47 (one ordering of polymorph S19), P1: +25.6, +7.8, 15.81, 7.64
S204 (an ordered state of polymorph S110), P1: +29.6, +15.9, 15.37, 7.29
S207 (an ordered state of polymorph S160), P1: +30.1, +16.1, 15.29, 7.45

The polymorphs in DFT, with the static energy of the lowest state calculated for each, in meV per atom above the lowest of all and then against the competing mixture:
S48: 0.0, +32.8
S61: +0.3, +33.2
S42: +0.4, +33.2
S51: +3.7, +36.5
F2: +6.5, +39.3
S94: +8.9, +41.8
S71: +9.5, +42.4
F1: +14.4, +47.2
S113: +16.1, +48.9
S19: +22.0, +54.9
S52: +23.4, +56.3
S55: +23.6, +56.5
S54: +25.1, +58.0
S110: +29.6, +62.5
S160: +30.1, +62.9
Of the potential's leading polymorphs, S62 has no DFT result.
With the potential's free energies shifted by DFT, the lowest polymorph with DFT and its free energy above the products in meV per atom are S48 at +29.7 at 100 K, S42 at +25.5 at 300 K, S42 at +21.9 at 450 K, F1 at +16.1 at 600 K and F1 at +0.5 at 900 K.

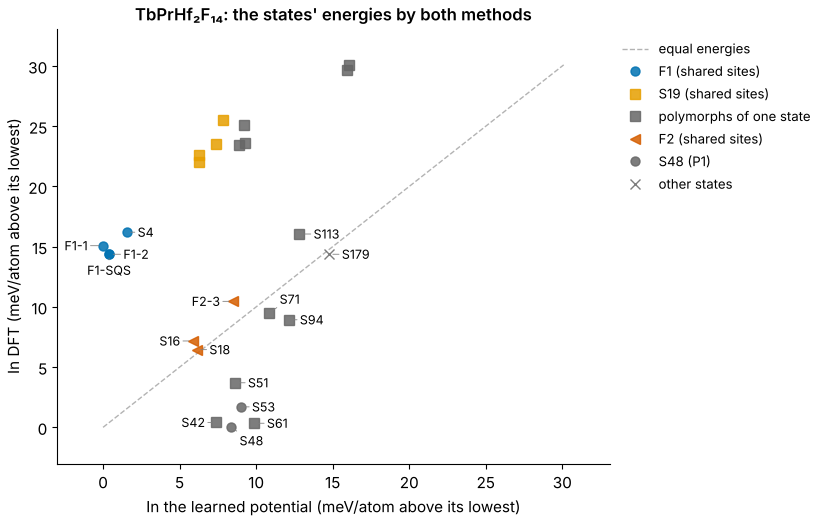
The static energies of the 25 states relaxed in r²SCAN+rVV10 against the learned potential's, by polymorph. DFT puts S48 lowest, and the potential's lowest of these, F1-1, 15.1 meV/atom above it. After a common shift the two differ by 9.5 meV/atom, as a root mean square.

## Each polymorph's properties

Each polymorph has its own properties, averaged over its own orderings and no others. An ordering's share is the potential's, for all the orderings that it stands for, times the Boltzmann factor of what DFT changes in the energy of its cell. Where one ordering's DFT energy is rough, its polymorph keeps the potential's shares, and DFT moves no weight. An error of 1 meV per atom in a large cell is several kT, so DFT's shares can fall on one ordering by chance, and the average under the potential's own shares follows in brackets. The spread is that over the orderings. The polymorphs' properties are for static structures, with no thermal expansion and no shift of the gap by vibrations.

Polymorph S48 at 100 K, from its state S48 alone, its lowest in free energy:
volume: 12.79 Å³/atom
r²SCAN+rVV10 gap: 7.601 eV
r²SCAN+rVV10 direct gap: 7.606 eV
mean inverse hole mass: 0.14 per electron mass
mean inverse electron mass: 0.17 per electron mass

Polymorph S48 at 200 K, from its state S48 alone, its lowest in free energy:
volume: 12.79 Å³/atom
r²SCAN+rVV10 gap: 7.601 eV
r²SCAN+rVV10 direct gap: 7.606 eV
mean inverse hole mass: 0.14 per electron mass
mean inverse electron mass: 0.17 per electron mass

Polymorph S48 at 300 K, from its state S48 alone, its lowest in free energy:
volume: 12.79 Å³/atom
r²SCAN+rVV10 gap: 7.601 eV
r²SCAN+rVV10 direct gap: 7.606 eV
mean inverse hole mass: 0.14 per electron mass
mean inverse electron mass: 0.17 per electron mass

Polymorph S48 at 450 K, from its state S48 alone, its lowest in free energy:
volume: 12.79 Å³/atom
r²SCAN+rVV10 gap: 7.601 eV
r²SCAN+rVV10 direct gap: 7.606 eV
mean inverse hole mass: 0.14 per electron mass
mean inverse electron mass: 0.17 per electron mass

Polymorph S48 at 600 K, from its state S48 alone, its lowest in free energy:
volume: 12.79 Å³/atom
r²SCAN+rVV10 gap: 7.601 eV
r²SCAN+rVV10 direct gap: 7.606 eV
mean inverse hole mass: 0.14 per electron mass
mean inverse electron mass: 0.17 per electron mass

Polymorph S48 at 750 K, from its state S48 alone, its lowest in free energy:
volume: 12.79 Å³/atom
r²SCAN+rVV10 gap: 7.601 eV
r²SCAN+rVV10 direct gap: 7.606 eV
mean inverse hole mass: 0.14 per electron mass
mean inverse electron mass: 0.17 per electron mass

Polymorph S48 at 900 K, from its state S53 alone, its lowest in free energy:
volume: 12.87 Å³/atom
r²SCAN+rVV10 gap: 7.570 eV
r²SCAN+rVV10 direct gap: 7.577 eV
mean inverse hole mass: 0.13 per electron mass
mean inverse electron mass: 0.13 per electron mass

Polymorph S48 at 1050 K, from its state S53 alone, its lowest in free energy:
volume: 12.87 Å³/atom
r²SCAN+rVV10 gap: 7.570 eV
r²SCAN+rVV10 direct gap: 7.577 eV
mean inverse hole mass: 0.13 per electron mass
mean inverse electron mass: 0.13 per electron mass

Polymorph S48 at 1200 K, from its state S53 alone, its lowest in free energy:
volume: 12.87 Å³/atom
r²SCAN+rVV10 gap: 7.570 eV
r²SCAN+rVV10 direct gap: 7.577 eV
mean inverse hole mass: 0.13 per electron mass
mean inverse electron mass: 0.13 per electron mass

Polymorph S48 at 1500 K, from its state S53 alone, its lowest in free energy:
volume: 12.87 Å³/atom
r²SCAN+rVV10 gap: 7.570 eV
r²SCAN+rVV10 direct gap: 7.577 eV
mean inverse hole mass: 0.13 per electron mass
mean inverse electron mass: 0.13 per electron mass

Polymorph S48 at 1800 K, from its state S53 alone, its lowest in free energy:
volume: 12.87 Å³/atom
r²SCAN+rVV10 gap: 7.570 eV
r²SCAN+rVV10 direct gap: 7.577 eV
mean inverse hole mass: 0.13 per electron mass
mean inverse electron mass: 0.13 per electron mass

Polymorph S61, which is taken as one ordered structure:
volume: 12.22 Å³/atom
r²SCAN+rVV10 gap: 7.233 eV
r²SCAN+rVV10 direct gap: 7.233 eV
mean inverse hole mass: 0.34 per electron mass
mean inverse electron mass: 0.18 per electron mass

Polymorph S42, which is taken as one ordered structure:
volume: 12.80 Å³/atom
r²SCAN+rVV10 gap: 7.601 eV
r²SCAN+rVV10 direct gap: 7.601 eV
mean inverse hole mass: 0.12 per electron mass
mean inverse electron mass: 0.20 per electron mass

Polymorph S51, which is taken as one ordered structure:
volume: 12.73 Å³/atom
r²SCAN+rVV10 gap: 7.551 eV
r²SCAN+rVV10 direct gap: 7.559 eV
mean inverse hole mass: 0.12 per electron mass
mean inverse electron mass: 0.10 per electron mass

Polymorph F2 at 100 K: S18 95%, S16 5.4%. That is 1.1 effective orderings, and DFT moved 72% of the weight.
volume: 13.76 Å³/atom, spread 0.01 (13.79)
r²SCAN+rVV10 gap: 7.699 eV, spread 0.005 (7.682)
r²SCAN+rVV10 direct gap: 7.738 eV, spread 0.003 (7.728)
mean inverse hole mass: 0.07 per electron mass, spread 0.01 (0.11)
mean inverse electron mass: 0.27 per electron mass, spread 0.02 (0.33)

Polymorph F2 at 200 K: S18 81%, S16 19%. That is 1.4 effective orderings, and DFT moved 46% of the weight.
volume: 13.76 Å³/atom, spread 0.02 (13.78)
r²SCAN+rVV10 gap: 7.696 eV, spread 0.009 (7.685)
r²SCAN+rVV10 direct gap: 7.737 eV, spread 0.005 (7.730)
mean inverse hole mass: 0.08 per electron mass, spread 0.02 (0.10)
mean inverse electron mass: 0.28 per electron mass, spread 0.03 (0.32)

Polymorph F2 at 300 K: S18 72%, S16 28%. That is 1.7 effective orderings, and DFT moved 33% of the weight.
volume: 13.77 Å³/atom, spread 0.02 (13.78)
r²SCAN+rVV10 gap: 7.694 eV, spread 0.011 (7.686)
r²SCAN+rVV10 direct gap: 7.735 eV, spread 0.006 (7.731)
mean inverse hole mass: 0.08 per electron mass, spread 0.03 (0.10)
mean inverse electron mass: 0.29 per electron mass, spread 0.04 (0.31)

Polymorph F2 at 450 K: S18 64%, S16 34%, F2-3 1.6%. That is 1.9 effective orderings, and DFT moved 23% of the weight.
volume: 13.77 Å³/atom, spread 0.02 (13.78)
r²SCAN+rVV10 gap: 7.693 eV, spread 0.012 (7.688)
r²SCAN+rVV10 direct gap: 7.734 eV, spread 0.007 (7.731)
mean inverse hole mass: 0.09 per electron mass, spread 0.03 (0.10)
mean inverse electron mass: 0.29 per electron mass, spread 0.04 (0.31)

Polymorph F2 at 600 K: S18 59%, S16 37%, F2-3 3.7%. That is 2.0 effective orderings, and DFT moved 18% of the weight.
volume: 13.77 Å³/atom, spread 0.02 (13.78)
r²SCAN+rVV10 gap: 7.692 eV, spread 0.013 (7.690)
r²SCAN+rVV10 direct gap: 7.734 eV, spread 0.007 (7.732)
mean inverse hole mass: 0.09 per electron mass, spread 0.03 (0.10)
mean inverse electron mass: 0.30 per electron mass, spread 0.04 (0.31)

Polymorph F2 at 750 K: S18 56%, S16 38%, F2-3 6.1%. That is 2.2 effective orderings, and DFT moved 15% of the weight.
volume: 13.77 Å³/atom, spread 0.02 (13.78)
r²SCAN+rVV10 gap: 7.692 eV, spread 0.013 (7.691)
r²SCAN+rVV10 direct gap: 7.734 eV, spread 0.007 (7.732)
mean inverse hole mass: 0.09 per electron mass, spread 0.03 (0.10)
mean inverse electron mass: 0.30 per electron mass, spread 0.04 (0.31)

Polymorph F2 at 900 K: S18 53%, S16 39%, F2-3 8.3%. That is 2.3 effective orderings, and DFT moved 13% of the weight.
volume: 13.77 Å³/atom, spread 0.02 (13.78)
r²SCAN+rVV10 gap: 7.693 eV, spread 0.014 (7.692)
r²SCAN+rVV10 direct gap: 7.734 eV, spread 0.007 (7.732)
mean inverse hole mass: 0.09 per electron mass, spread 0.03 (0.10)
mean inverse electron mass: 0.30 per electron mass, spread 0.04 (0.31)

Polymorph F2 at 1050 K: S18 51%, S16 39%, F2-3 10%. That is 2.4 effective orderings, and DFT moved 11% of the weight.
volume: 13.77 Å³/atom, spread 0.02 (13.78)
r²SCAN+rVV10 gap: 7.693 eV, spread 0.015 (7.693)
r²SCAN+rVV10 direct gap: 7.733 eV, spread 0.007 (7.732)
mean inverse hole mass: 0.09 per electron mass, spread 0.03 (0.09)
mean inverse electron mass: 0.30 per electron mass, spread 0.04 (0.31)

Polymorph F2 at 1200 K: S18 49%, S16 39%, F2-3 12%. That is 2.5 effective orderings, and DFT moved 10% of the weight.
volume: 13.77 Å³/atom, spread 0.02 (13.78)
r²SCAN+rVV10 gap: 7.694 eV, spread 0.015 (7.693)
r²SCAN+rVV10 direct gap: 7.733 eV, spread 0.007 (7.732)
mean inverse hole mass: 0.09 per electron mass, spread 0.03 (0.09)
mean inverse electron mass: 0.30 per electron mass, spread 0.04 (0.31)

Polymorph F2 at 1500 K: S18 46%, S16 38%, F2-3 15%. That is 2.6 effective orderings, and DFT moved 8.1% of the weight.
volume: 13.78 Å³/atom, spread 0.02 (13.78)
r²SCAN+rVV10 gap: 7.694 eV, spread 0.015 (7.694)
r²SCAN+rVV10 direct gap: 7.733 eV, spread 0.006 (7.733)
mean inverse hole mass: 0.09 per electron mass, spread 0.03 (0.09)
mean inverse electron mass: 0.30 per electron mass, spread 0.04 (0.31)

Polymorph F2 at 1800 K: S18 44%, S16 38%, F2-3 18%. That is 2.7 effective orderings, and DFT moved 6.8% of the weight.
volume: 13.78 Å³/atom, spread 0.02 (13.78)
r²SCAN+rVV10 gap: 7.695 eV, spread 0.016 (7.695)
r²SCAN+rVV10 direct gap: 7.733 eV, spread 0.006 (7.733)
mean inverse hole mass: 0.09 per electron mass, spread 0.03 (0.09)
mean inverse electron mass: 0.30 per electron mass, spread 0.04 (0.31)

Polymorph S94, which is taken as one ordered structure:
volume: 13.03 Å³/atom
r²SCAN+rVV10 gap: 7.220 eV
r²SCAN+rVV10 direct gap: 7.244 eV
mean inverse hole mass: 0.21 per electron mass
mean inverse electron mass: 0.32 per electron mass

Polymorph S71, which is taken as one ordered structure:
volume: 13.43 Å³/atom
r²SCAN+rVV10 gap: 7.562 eV
r²SCAN+rVV10 direct gap: 7.567 eV
mean inverse hole mass: 0.05 per electron mass
mean inverse electron mass: 0.21 per electron mass

Polymorph F1 at 100 K: F1-2 95%, F1-1 5.3%. That is 1.1 effective orderings, and DFT moved 80% of the weight.
volume: 15.41 Å³/atom, spread 0.00 (15.40)
r²SCAN+rVV10 gap: 7.867 eV, spread 0.006 (7.847)
r²SCAN+rVV10 direct gap: 7.875 eV, spread 0.006 (7.853)
mean inverse hole mass: 0.12 per electron mass, spread 0.00 (0.11)
mean inverse electron mass: 0.23 per electron mass, spread 0.01 (0.22)

Polymorph F1 at 200 K: F1-2 79%, F1-1 19%, S4 1.8%. That is 1.5 effective orderings, and DFT moved 51% of the weight.
volume: 15.41 Å³/atom, spread 0.01 (15.40)
r²SCAN+rVV10 gap: 7.864 eV, spread 0.011 (7.852)
r²SCAN+rVV10 direct gap: 7.872 eV, spread 0.011 (7.858)
mean inverse hole mass: 0.12 per electron mass, spread 0.01 (0.11)
mean inverse electron mass: 0.23 per electron mass, spread 0.01 (0.22)

Polymorph F1 at 300 K: F1-2 68%, F1-1 26%, S4 5.5%. That is 1.9 effective orderings, and DFT moved 35% of the weight.
volume: 15.40 Å³/atom, spread 0.01 (15.40)
r²SCAN+rVV10 gap: 7.863 eV, spread 0.013 (7.855)
r²SCAN+rVV10 direct gap: 7.870 eV, spread 0.014 (7.862)
mean inverse hole mass: 0.12 per electron mass, spread 0.01 (0.11)
mean inverse electron mass: 0.22 per electron mass, spread 0.02 (0.22)

Polymorph F1 at 450 K: F1-2 58%, F1-1 31%, S4 11%. That is 2.2 effective orderings, and DFT moved 23% of the weight.
volume: 15.40 Å³/atom, spread 0.01 (15.40)
r²SCAN+rVV10 gap: 7.863 eV, spread 0.015 (7.858)
r²SCAN+rVV10 direct gap: 7.870 eV, spread 0.015 (7.865)
mean inverse hole mass: 0.12 per electron mass, spread 0.01 (0.11)
mean inverse electron mass: 0.22 per electron mass, spread 0.03 (0.21)

Polymorph F1 at 600 K: F1-2 53%, F1-1 33%, S4 15%. That is 2.5 effective orderings, and DFT moved 17% of the weight.
volume: 15.40 Å³/atom, spread 0.01 (15.40)
r²SCAN+rVV10 gap: 7.864 eV, spread 0.017 (7.861)
r²SCAN+rVV10 direct gap: 7.871 eV, spread 0.017 (7.867)
mean inverse hole mass: 0.12 per electron mass, spread 0.01 (0.12)
mean inverse electron mass: 0.21 per electron mass, spread 0.03 (0.21)

Polymorph F1 at 750 K: F1-2 49%, F1-1 33%, S4 18%. That is 2.6 effective orderings, and DFT moved 13% of the weight.
volume: 15.40 Å³/atom, spread 0.02 (15.40)
r²SCAN+rVV10 gap: 7.864 eV, spread 0.018 (7.862)
r²SCAN+rVV10 direct gap: 7.871 eV, spread 0.017 (7.868)
mean inverse hole mass: 0.12 per electron mass, spread 0.01 (0.12)
mean inverse electron mass: 0.21 per electron mass, spread 0.03 (0.21)

Polymorph F1 at 900 K: F1-2 46%, F1-1 34%, S4 20%. That is 2.7 effective orderings, and DFT moved 11% of the weight.
volume: 15.40 Å³/atom, spread 0.02 (15.40)
r²SCAN+rVV10 gap: 7.865 eV, spread 0.018 (7.863)
r²SCAN+rVV10 direct gap: 7.871 eV, spread 0.018 (7.869)
mean inverse hole mass: 0.12 per electron mass, spread 0.01 (0.12)
mean inverse electron mass: 0.21 per electron mass, spread 0.04 (0.20)

Polymorph F1 at 1050 K: F1-2 45%, F1-1 34%, S4 22%. That is 2.8 effective orderings, and DFT moved 9.0% of the weight.
volume: 15.40 Å³/atom, spread 0.02 (15.40)
r²SCAN+rVV10 gap: 7.865 eV, spread 0.018 (7.864)
r²SCAN+rVV10 direct gap: 7.872 eV, spread 0.018 (7.870)
mean inverse hole mass: 0.12 per electron mass, spread 0.01 (0.12)
mean inverse electron mass: 0.21 per electron mass, spread 0.04 (0.20)

Polymorph F1 at 1200 K: F1-2 43%, F1-1 34%, S4 23%. That is 2.8 effective orderings, and DFT moved 7.8% of the weight.
volume: 15.40 Å³/atom, spread 0.02 (15.40)
r²SCAN+rVV10 gap: 7.866 eV, spread 0.019 (7.864)
r²SCAN+rVV10 direct gap: 7.872 eV, spread 0.018 (7.870)
mean inverse hole mass: 0.12 per electron mass, spread 0.01 (0.12)
mean inverse electron mass: 0.21 per electron mass, spread 0.04 (0.20)

Polymorph F1 at 1500 K: F1-2 41%, F1-1 34%, S4 25%. That is 2.9 effective orderings, and DFT moved 6.1% of the weight.
volume: 15.40 Å³/atom, spread 0.02 (15.39)
r²SCAN+rVV10 gap: 7.866 eV, spread 0.019 (7.865)
r²SCAN+rVV10 direct gap: 7.872 eV, spread 0.018 (7.871)
mean inverse hole mass: 0.12 per electron mass, spread 0.01 (0.12)
mean inverse electron mass: 0.20 per electron mass, spread 0.04 (0.20)

Polymorph F1 at 1800 K: F1-2 40%, F1-1 34%, S4 26%. That is 2.9 effective orderings, and DFT moved 5.0% of the weight.
volume: 15.39 Å³/atom, spread 0.02 (15.39)
r²SCAN+rVV10 gap: 7.866 eV, spread 0.019 (7.865)
r²SCAN+rVV10 direct gap: 7.872 eV, spread 0.019 (7.871)
mean inverse hole mass: 0.12 per electron mass, spread 0.01 (0.12)
mean inverse electron mass: 0.20 per electron mass, spread 0.04 (0.20)

Polymorph S113, which is taken as one ordered structure:
volume: 13.89 Å³/atom
r²SCAN+rVV10 gap: 7.522 eV
r²SCAN+rVV10 direct gap: 7.522 eV
mean inverse hole mass: 0.24 per electron mass
mean inverse electron mass: 0.57 per electron mass

Polymorph S19 at 100 K, from its state S20 alone, its lowest in free energy:
volume: 15.68 Å³/atom
r²SCAN+rVV10 gap: 7.675 eV
r²SCAN+rVV10 direct gap: 7.675 eV
mean inverse hole mass: 0.12 per electron mass
mean inverse electron mass: 0.48 per electron mass

Polymorph S19 at 200 K, from its state S20 alone, its lowest in free energy:
volume: 15.68 Å³/atom
r²SCAN+rVV10 gap: 7.675 eV
r²SCAN+rVV10 direct gap: 7.675 eV
mean inverse hole mass: 0.12 per electron mass
mean inverse electron mass: 0.48 per electron mass

Polymorph S19 at 300 K, from its state S20 alone, its lowest in free energy:
volume: 15.68 Å³/atom
r²SCAN+rVV10 gap: 7.675 eV
r²SCAN+rVV10 direct gap: 7.675 eV
mean inverse hole mass: 0.12 per electron mass
mean inverse electron mass: 0.48 per electron mass

Polymorph S19 at 450 K, from its state S20 alone, its lowest in free energy:
volume: 15.68 Å³/atom
r²SCAN+rVV10 gap: 7.675 eV
r²SCAN+rVV10 direct gap: 7.675 eV
mean inverse hole mass: 0.12 per electron mass
mean inverse electron mass: 0.48 per electron mass

Polymorph S19 at 600 K, from its state S20 alone, its lowest in free energy:
volume: 15.68 Å³/atom
r²SCAN+rVV10 gap: 7.675 eV
r²SCAN+rVV10 direct gap: 7.675 eV
mean inverse hole mass: 0.12 per electron mass
mean inverse electron mass: 0.48 per electron mass

Polymorph S19 at 750 K, from its state S20 alone, its lowest in free energy:
volume: 15.68 Å³/atom
r²SCAN+rVV10 gap: 7.675 eV
r²SCAN+rVV10 direct gap: 7.675 eV
mean inverse hole mass: 0.12 per electron mass
mean inverse electron mass: 0.48 per electron mass

Polymorph S19 at 900 K, from its state S19 alone, its lowest in free energy:
volume: 15.71 Å³/atom
r²SCAN+rVV10 gap: 7.615 eV
r²SCAN+rVV10 direct gap: 7.617 eV
mean inverse hole mass: 0.10 per electron mass
mean inverse electron mass: 0.44 per electron mass

Polymorph S19 at 1050 K, from its state S19 alone, its lowest in free energy:
volume: 15.71 Å³/atom
r²SCAN+rVV10 gap: 7.615 eV
r²SCAN+rVV10 direct gap: 7.617 eV
mean inverse hole mass: 0.10 per electron mass
mean inverse electron mass: 0.44 per electron mass

Polymorph S19 at 1200 K: S47 50%, S41 50%. That is 2.0 effective orderings, and DFT moved 13% of the weight.
volume: 15.71 Å³/atom, spread 0.10 (15.74)
r²SCAN+rVV10 gap: 7.656 eV, spread 0.011 (7.653)
r²SCAN+rVV10 direct gap: 7.670 eV, spread 0.018 (7.665)
mean inverse hole mass: 0.07 per electron mass, spread 0.04 (0.06)
mean inverse electron mass: 0.48 per electron mass, spread 0.05 (0.49)

Polymorph S19 at 1500 K: S47 54%, S41 46%. That is 2.0 effective orderings, and DFT moved 10% of the weight.
volume: 15.72 Å³/atom, spread 0.10 (15.74)
r²SCAN+rVV10 gap: 7.655 eV, spread 0.011 (7.653)
r²SCAN+rVV10 direct gap: 7.668 eV, spread 0.018 (7.665)
mean inverse hole mass: 0.07 per electron mass, spread 0.04 (0.06)
mean inverse electron mass: 0.48 per electron mass, spread 0.05 (0.49)

Polymorph S19 at 1800 K: S47 56%, S41 44%. That is 2.0 effective orderings, and DFT moved 8.5% of the weight.
volume: 15.73 Å³/atom, spread 0.10 (15.74)
r²SCAN+rVV10 gap: 7.654 eV, spread 0.011 (7.653)
r²SCAN+rVV10 direct gap: 7.667 eV, spread 0.018 (7.664)
mean inverse hole mass: 0.07 per electron mass, spread 0.04 (0.06)
mean inverse electron mass: 0.48 per electron mass, spread 0.05 (0.49)

Polymorph S52, which is taken as one ordered structure:
volume: 15.40 Å³/atom
r²SCAN+rVV10 gap: 7.384 eV
r²SCAN+rVV10 direct gap: 7.386 eV
mean inverse hole mass: 0.03 per electron mass
mean inverse electron mass: 0.48 per electron mass

Polymorph S55, which is taken as one ordered structure:
volume: 15.38 Å³/atom
r²SCAN+rVV10 gap: 7.407 eV
r²SCAN+rVV10 direct gap: 7.408 eV
mean inverse hole mass: 0.01 per electron mass
mean inverse electron mass: 0.51 per electron mass

Polymorph S54, which is taken as one ordered structure:
volume: 15.61 Å³/atom
r²SCAN+rVV10 gap: 7.590 eV
r²SCAN+rVV10 direct gap: 7.602 eV
mean inverse hole mass: 0.09 per electron mass
mean inverse electron mass: 0.50 per electron mass

Polymorph S110, which is taken as one ordered structure, from its state S204:
volume: 15.37 Å³/atom
r²SCAN+rVV10 gap: 7.290 eV
r²SCAN+rVV10 direct gap: 7.293 eV
mean inverse hole mass: 0.02 per electron mass
mean inverse electron mass: 0.49 per electron mass

Polymorph S160, which is taken as one ordered structure, from its state S207:
volume: 15.29 Å³/atom
r²SCAN+rVV10 gap: 7.448 eV
r²SCAN+rVV10 direct gap: 7.461 eV
mean inverse hole mass: 0.09 per electron mass
mean inverse electron mass: 0.57 per electron mass

The average r²SCAN+rVV10 gap of polymorph F1 at 300 K, as each ordering's share times its value:
F1-2: 0.6842 × 7.868 = 5.3834
F1-1: 0.2611 × 7.843 = 2.0479
S4: 0.0546 × 7.894 = 0.4314
The sum is 7.8627 over shares of 1.0000, which gives 7.863 eV.

The average r²SCAN+rVV10 gap of polymorph F1 at 900 K, as each ordering's share times its value:
F1-2: 0.4638 × 7.868 = 3.6493
F1-1: 0.3364 × 7.843 = 2.6385
S4: 0.1997 × 7.894 = 1.5764
The sum is 7.8641 over shares of 0.9999, which gives 7.865 eV.

The average r²SCAN+rVV10 gap of polymorph F2 at 300 K, as each ordering's share times its value:
S18: 0.7205 × 7.700 = 5.5482
S16: 0.2767 × 7.676 = 2.1240
F2-3: 0.0028 × 7.719 = 0.0215
The sum is 7.6938 over shares of 1.0000, which gives 7.694 eV.

The average r²SCAN+rVV10 gap of polymorph F2 at 900 K, as each ordering's share times its value:
S18: 0.5308 × 7.700 = 4.0874
S16: 0.3859 × 7.676 = 2.9623
F2-3: 0.0833 × 7.719 = 0.6433
The sum is 7.6930 over shares of 1.0000, which gives 7.693 eV.

The mean density of states of polymorph F1 at 300 K, per eV and atom, every 0.2 eV from -8 eV, with each ordering's valence top or Fermi level at 0:
0.00 0.00 0.00 0.00 0.00 0.00 0.00 0.00 0.00 0.00 0.00 0.00 0.00 0.00 0.00 0.00 0.00 0.00 0.00 0.00 0.00 0.04 0.50 1.17 1.25 0.38 0.49 1.08 1.15 1.36 1.40 1.23 1.33 1.54 1.92 2.20 2.05 1.80 0.94 0.89 0.59 0.02 0.00 0.00 0.00 0.00 0.00 0.00 0.00 0.00 0.00 0.00 0.00 0.00 0.00 0.00 0.00 0.00 0.00 0.00 0.00 0.00 0.00 0.00 0.00 0.00 0.00 0.00 0.00 0.00 0.00 0.00 0.00 0.00 0.00 0.00 0.00 0.00 0.00 0.15 1.13 1.77 0.30 0.15 0.38 0.16 0.25 0.36 0.19 0.40 0.60 0.62 0.54 0.62 0.63 0.61 0.45 0.34 0.34 0.35 0.37

The mean density of states of polymorph F1 at 900 K, per eV and atom, every 0.2 eV from -8 eV, with each ordering's valence top or Fermi level at 0:
0.00 0.00 0.00 0.00 0.00 0.00 0.00 0.00 0.00 0.00 0.00 0.00 0.00 0.00 0.00 0.00 0.00 0.00 0.00 0.00 0.00 0.05 0.50 1.18 1.24 0.38 0.50 1.08 1.15 1.36 1.40 1.23 1.33 1.55 1.92 2.18 2.05 1.79 0.95 0.89 0.58 0.02 0.00 0.00 0.00 0.00 0.00 0.00 0.00 0.00 0.00 0.00 0.00 0.00 0.00 0.00 0.00 0.00 0.00 0.00 0.00 0.00 0.00 0.00 0.00 0.00 0.00 0.00 0.00 0.00 0.00 0.00 0.00 0.00 0.00 0.00 0.00 0.00 0.00 0.15 1.14 1.76 0.30 0.15 0.38 0.17 0.25 0.36 0.18 0.41 0.58 0.62 0.57 0.62 0.63 0.59 0.45 0.35 0.34 0.35 0.37

The mean density of states of polymorph S19 at 300 K, per eV and atom, every 0.2 eV from -8 eV, with each ordering's valence top or Fermi level at 0:
0.00 0.00 0.00 0.00 0.00 0.00 0.00 0.00 0.00 0.00 0.00 0.00 0.00 0.00 0.00 0.00 0.00 0.00 0.00 0.00 0.00 0.22 0.93 1.16 0.93 0.20 0.91 1.15 1.20 1.38 1.32 1.28 1.47 1.79 1.99 2.18 1.87 1.19 0.68 0.90 0.56 0.02 0.00 0.00 0.00 0.00 0.00 0.00 0.00 0.00 0.00 0.00 0.00 0.00 0.00 0.00 0.00 0.00 0.00 0.00 0.00 0.00 0.00 0.00 0.00 0.00 0.00 0.00 0.00 0.00 0.00 0.00 0.00 0.00 0.00 0.00 0.00 0.00 0.06 0.49 1.72 1.04 0.07 0.21 0.40 0.14 0.31 0.36 0.30 0.54 0.70 0.48 0.48 0.68 0.61 0.50 0.35 0.41 0.40 0.40 0.34 0.32 0.30 0.30 0.33 0.48 0.50 0.44

The mean density of states of polymorph S19 at 900 K, per eV and atom, every 0.2 eV from -8 eV, with each ordering's valence top or Fermi level at 0:
0.00 0.00 0.00 0.00 0.00 0.00 0.00 0.00 0.00 0.00 0.00 0.00 0.00 0.00 0.00 0.00 0.00 0.00 0.00 0.00 0.02 0.38 1.00 1.15 0.74 0.28 1.05 1.13 1.27 1.36 1.28 1.33 1.57 1.81 2.02 2.11 1.76 1.14 0.67 0.94 0.33 0.01 0.00 0.00 0.00 0.00 0.00 0.00 0.00 0.00 0.00 0.00 0.00 0.00 0.00 0.00 0.00 0.00 0.00 0.00 0.00 0.00 0.00 0.00 0.00 0.00 0.00 0.00 0.00 0.00 0.00 0.00 0.00 0.00 0.00 0.00 0.00 0.00 0.11 0.72 1.79 0.71 0.07 0.31 0.28 0.14 0.40 0.32 0.34 0.51 0.64 0.61 0.60 0.63 0.57 0.46 0.40 0.41 0.36

The mean density of states of polymorph F2 at 300 K, per eV and atom, every 0.2 eV from -8 eV, with each ordering's valence top or Fermi level at 0:
0.00 0.00 0.00 0.00 0.00 0.00 0.00 0.00 0.00 0.00 0.00 0.00 0.00 0.00 0.00 0.00 0.00 0.00 0.00 0.00 0.00 0.02 0.42 0.90 1.10 1.30 1.14 0.89 0.98 1.08 1.20 1.20 1.33 1.28 1.19 1.21 1.34 1.83 2.30 1.86 0.74 0.03 0.00 0.00 0.00 0.00 0.00 0.00 0.00 0.00 0.00 0.00 0.00 0.00 0.00 0.00 0.00 0.00 0.00 0.00 0.00 0.00 0.00 0.00 0.00 0.00 0.00 0.00 0.00 0.00 0.00 0.00 0.00 0.00 0.00 0.00 0.00 0.00 0.04 0.27 0.88 0.94 0.17 0.23 0.29 0.51 0.47 0.55 0.48 0.54 0.59 0.55 0.53 0.61 0.62 0.52 0.46 0.42 0.40 0.40

The mean density of states of polymorph F2 at 900 K, per eV and atom, every 0.2 eV from -8 eV, with each ordering's valence top or Fermi level at 0:
0.00 0.00 0.00 0.00 0.00 0.00 0.00 0.00 0.00 0.00 0.00 0.00 0.00 0.00 0.00 0.00 0.00 0.00 0.00 0.00 0.00 0.02 0.42 0.90 1.10 1.29 1.14 0.90 0.98 1.08 1.20 1.20 1.33 1.28 1.19 1.21 1.34 1.83 2.29 1.85 0.74 0.03 0.00 0.00 0.00 0.00 0.00 0.00 0.00 0.00 0.00 0.00 0.00 0.00 0.00 0.00 0.00 0.00 0.00 0.00 0.00 0.00 0.00 0.00 0.00 0.00 0.00 0.00 0.00 0.00 0.00 0.00 0.00 0.00 0.00 0.00 0.00 0.00 0.04 0.28 0.89 0.93 0.15 0.25 0.27 0.48 0.50 0.58 0.45 0.52 0.60 0.56 0.52 0.60 0.62 0.52 0.46 0.43 0.40 0.39

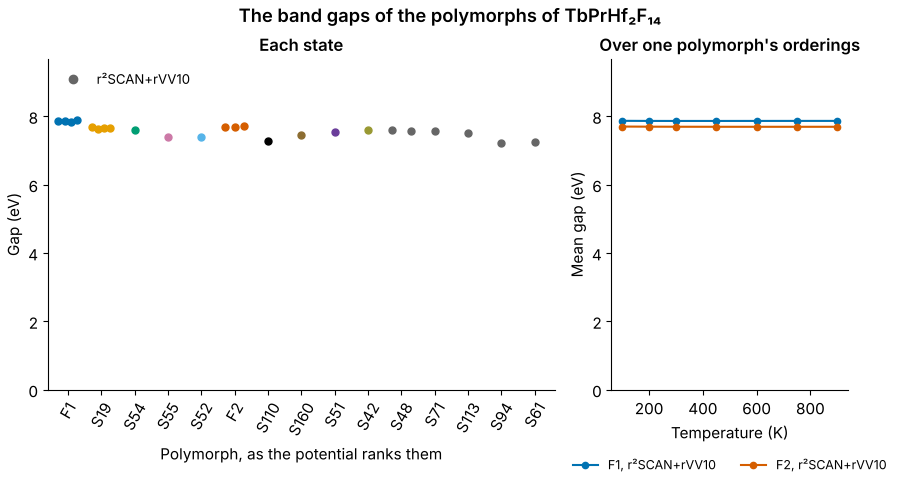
Left, the gaps of each polymorph's states that have DFT; in r²SCAN+rVV10 F1 has 7.84 to 7.89 eV, counting the cell that began quasirandom. Right, each polymorph with shared sites averaged over its own static orderings alone, with their spread shaded. In r²SCAN+rVV10 F1 has 7.86 eV at 300 K and 7.86 at 900 K; F2 has 7.69 eV at 300 K and 7.69 at 900 K.

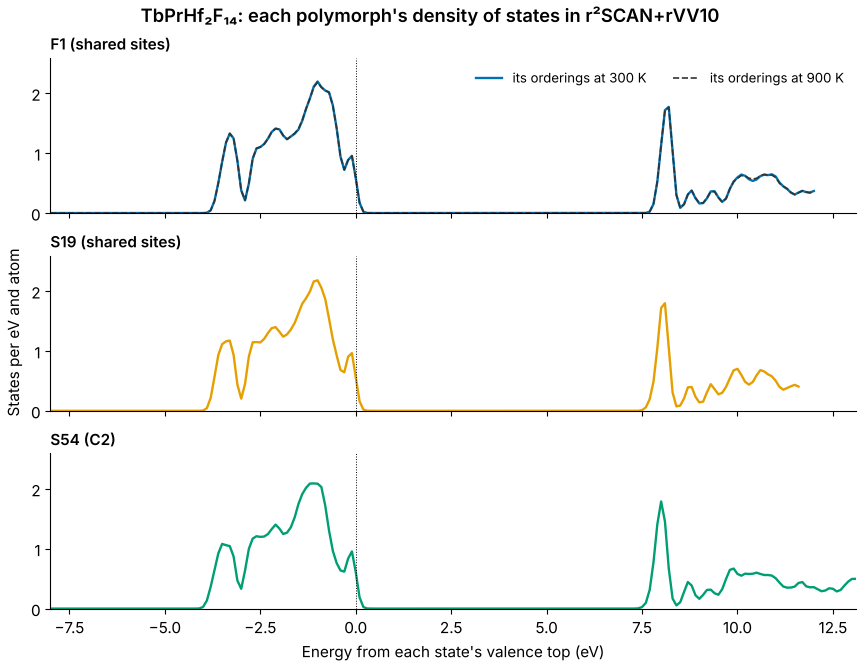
The density of states of F1, S19 and S54, the lowest 3 polymorphs in the potential at 300 K that have DFT. F1 is averaged over its own static orderings, as weighted at 300 and 900 K. Each state's valence top is put at 0, and each is smeared by 0.1 eV.
